# The orderings of Sr6Eu3Mn2CoCl24 on framework F3

The nominal charges in Sr6Eu3Mn2CoCl24 are Sr +2, Eu +2, Mn +2, Co +2 and Cl -1. This lists ways in which its elements can be arranged on one framework, each relaxed, atoms and cell together. These energies come from a learned interatomic potential, not from DFT, and are for static structures at zero pressure.

Framework F3 was taken from state S680. In its cell of 36 atoms, Mn, Co, Sr and Eu share sites, which gives 55440 arrangements. With the shared sites taken as alike it has space group P-43m, and 18 symmetry operations map the cell on itself. 705 distinct ones were relaxed. A lattice cluster expansion proposed most of them, by importance sampling, but every energy is the potential's own. In 78 the atoms left the framework as they relaxed.

The mean cell, in Å and degrees: a 9.716, b 9.735, c 11.884, α 89.9, β 90.7, γ 120.3
Its other atoms, in fractional coordinates:
Cl 0.342 0.670 0.559
Cl 0.026 0.518 0.753
Cl 0.813 0.175 0.591
Cl 0.701 0.850 0.922
Cl 0.819 0.179 0.089
Cl 0.158 0.305 0.925
Cl 0.479 0.970 0.756
Cl 0.338 0.670 0.061
Cl 0.665 0.333 0.895
Cl 0.362 0.178 0.090
Cl 0.144 0.844 0.925
Cl 0.033 0.516 0.250
Cl 0.145 0.844 0.425
Cl 0.484 0.971 0.260
Cl 0.811 0.633 0.088
Cl 0.673 0.335 0.396
Cl 0.000 0.999 0.224
Cl 0.701 0.851 0.421
Cl 0.485 0.512 0.261
Cl 0.363 0.185 0.588
Cl 0.489 0.515 0.758
Cl 0.809 0.638 0.591
Cl 0.149 0.304 0.425
Cl 0.004 0.000 0.725
The shared sites:
1 0.668 0.331 0.167
2 0.002 0.001 0.500
3 0.334 0.665 0.832
4 0.336 0.172 0.832
5 0.834 0.668 0.834
6 0.832 0.167 0.832
7 0.999 0.501 0.499
8 0.501 0.002 0.499
9 0.500 0.505 0.502
10 0.669 0.831 0.168
11 0.168 0.332 0.165
12 0.166 0.833 0.164

Each line gives the elements on the shared sites in that order, the space group before relaxing if it isn't P1, the number of arrangements that symmetry makes the same as this one, the relaxed volume in Å³/atom, and the energy in meV per atom above the lowest state of Sr6Eu3Mn2CoCl24 that the search found. These are the 100 lowest of the 705, in no order.

Sr Eu Sr Sr Eu Mn Sr Sr Mn Eu Sr Co, ×18, 26.93, +7.0
Sr Sr Sr Mn Eu Sr Co Sr Eu Mn Sr Eu, ×18, 26.92, +7.1
Mn Co Sr Eu Sr Eu Sr Mn Sr Sr Eu Sr, Cm, ×9, 26.82, +16.2
Eu Eu Eu Sr Mn Sr Sr Mn Sr Sr Co Sr, Cm, ×9, 26.93, +7.4
Sr Eu Eu Sr Mn Sr Sr Co Eu Sr Mn Sr, ×18, 26.93, +7.1
Sr Sr Eu Co Sr Sr Mn Eu Sr Mn Eu Sr, ×18, 26.93, +7.1
Eu Sr Sr Eu Mn Sr Sr Co Sr Eu Mn Sr, ×18, 26.93, +7.1
Eu Sr Sr Mn Sr Sr Co Eu Eu Mn Sr Sr, Cm, ×9, 26.93, +6.9
Sr Sr Eu Eu Sr Co Sr Eu Mn Sr Sr Mn, ×18, 26.93, +6.9
Sr Sr Sr Mn Eu Eu Mn Sr Eu Co Sr Sr, ×18, 26.93, +7.1
Eu Sr Sr Eu Sr Sr Sr Sr Mn Eu Mn Co, ×18, 26.82, +15.5
Co Mn Mn Sr Sr Sr Sr Sr Eu Eu Eu Sr, Cm, ×9, 26.93, +6.9
Eu Sr Sr Mn Eu Sr Co Sr Sr Mn Sr Eu, ×18, 26.93, +6.9
Sr Eu Eu Sr Mn Sr Sr Mn Eu Sr Co Sr, ×18, 26.92, +7.1
Eu Eu Sr Sr Sr Eu Mn Sr Sr Co Mn Sr, ×18, 26.82, +15.7
Sr Eu Sr Eu Mn Co Eu Sr Sr Sr Sr Mn, ×18, 26.82, +16.0
Eu Mn Co Mn Sr Eu Sr Eu Sr Sr Sr Sr, ×18, 26.81, +16.1
Mn Sr Eu Sr Sr Sr Sr Mn Eu Sr Co Eu, ×18, 26.80, +15.9
Co Mn Mn Eu Sr Sr Sr Sr Eu Sr Eu Sr, ×18, 26.93, +7.0
Sr Sr Eu Sr Sr Mn Sr Sr Co Eu Eu Mn, Cm, ×9, 26.93, +6.9
Sr Sr Eu Sr Co Sr Eu Mn Sr Sr Mn Eu, ×18, 26.94, +7.0
Co Mn Mn Sr Eu Sr Eu Sr Eu Sr Sr Sr, Cm, ×9, 26.93, +6.9
Sr Sr Sr Eu Mn Sr Mn Co Eu Sr Sr Eu, ×18, 26.80, +16.0
Eu Eu Sr Sr Sr Mn Mn Sr Co Eu Sr Sr, ×18, 26.81, +16.2
Sr Eu Eu Sr Sr Mn Sr Sr Mn Sr Eu Co, ×18, 26.93, +7.1
Co Mn Mn Eu Sr Eu Sr Sr Sr Sr Sr Eu, ×18, 26.92, +7.1
Sr Eu Sr Mn Sr Sr Co Eu Eu Mn Sr Sr, Cm, ×9, 26.93, +6.8
Sr Sr Eu Eu Co Mn Sr Eu Sr Sr Mn Sr, ×18, 26.81, +16.0
Sr Mn Co Mn Sr Eu Eu Sr Sr Sr Eu Sr, ×18, 26.81, +15.8
Sr Sr Sr Mn Sr Eu Mn Eu Sr Co Eu Sr, ×18, 26.93, +7.1
Mn Mn Co Sr Sr Sr Eu Sr Sr Eu Sr Eu, ×18, 26.92, +7.1
Sr Eu Sr Eu Sr Sr Sr Sr Mn Mn Eu Co, ×18, 26.81, +15.8
Sr Mn Co Eu Mn Sr Sr Sr Sr Eu Eu Sr, ×18, 26.81, +16.2
Co Mn Mn Sr Sr Sr Eu Sr Sr Eu Eu Sr, ×18, 26.92, +7.1
Eu Sr Sr Sr Co Mn Sr Eu Sr Sr Mn Eu, ×18, 26.81, +16.2
Sr Sr Sr Mn Eu Co Eu Sr Sr Eu Sr Mn, ×18, 26.81, +16.2
Sr Sr Mn Co Sr Eu Sr Sr Sr Mn Eu Eu, ×18, 26.80, +15.2
Sr Eu Sr Mn Sr Eu Co Eu Sr Mn Sr Sr, ×18, 26.92, +6.9
Eu Sr Sr Sr Sr Mn Sr Eu Co Eu Sr Mn, ×18, 26.92, +6.9
Eu Sr Sr Sr Sr Mn Eu Eu Mn Sr Sr Co, Cm, ×9, 26.93, +6.9
Eu Sr Sr Co Sr Sr Mn Eu Sr Mn Eu Sr, ×18, 26.93, +7.1
Sr Sr Mn Eu Eu Co Eu Sr Sr Sr Sr Mn, ×18, 26.81, +15.5
Eu Eu Sr Sr Mn Eu Sr Co Sr Sr Mn Sr, ×18, 26.93, +7.1
Co Mn Mn Sr Eu Sr Sr Eu Sr Sr Eu Sr, Cm, ×9, 26.92, +7.4
Sr Sr Eu Mn Sr Eu Co Eu Sr Mn Sr Sr, ×18, 26.92, +6.9
Eu Sr Sr Eu Sr Mn Sr Eu Co Sr Sr Mn, ×18, 26.93, +7.0
Sr Sr Sr Eu Mn Eu Sr Mn Sr Sr Co Eu, ×18, 26.92, +7.0
Eu Sr Sr Sr Sr Mn Sr Eu Co Sr Eu Mn, ×18, 26.93, +7.0
Sr Mn Co Mn Sr Sr Sr Eu Sr Eu Sr Eu, ×18, 26.82, +16.1
Mn Sr Sr Sr Sr Eu Eu Mn Sr Eu Co Sr, ×18, 26.81, +15.7
Co Sr Mn Sr Eu Eu Eu Sr Sr Mn Sr Sr, Cm, ×9, 26.81, +15.7
Sr Sr Eu Mn Eu Eu Co Sr Sr Mn Sr Sr, Cm, ×9, 26.92, +6.8
Co Mn Mn Eu Sr Sr Sr Sr Sr Eu Eu Sr, ×18, 26.92, +7.1
Eu Sr Mn Co Sr Sr Sr Eu Eu Mn Sr Sr, Cm, ×9, 26.82, +16.2
Eu Sr Sr Co Sr Eu Mn Sr Sr Mn Sr Eu, ×18, 26.93, +7.1
Mn Mn Co Eu Eu Sr Sr Sr Eu Sr Sr Sr, Cm, ×9, 26.93, +6.9
Eu Sr Sr Sr Sr Co Eu Sr Mn Sr Eu Mn, ×18, 26.92, +6.9
Sr Mn Eu Eu Sr Mn Sr Sr Co Sr Eu Sr, ×18, 26.80, +15.7
Mn Co Mn Sr Sr Sr Eu Eu Eu Sr Sr Sr, P3m1, ×3, 26.92, +6.8
Eu Eu Sr Co Eu Mn Sr Sr Sr Mn Sr Sr, ×18, 26.82, +15.7
Co Mn Mn Eu Eu Sr Eu Sr Sr Sr Sr Sr, ×18, 26.92, +7.1
Mn Co Mn Sr Sr Sr Sr Eu Sr Eu Sr Eu, Cm, ×9, 26.92, +6.9
Mn Mn Co Sr Sr Sr Eu Sr Eu Sr Eu Sr, Cm, ×9, 26.92, +6.9
Co Mn Mn Sr Eu Sr Eu Sr Sr Sr Eu Sr, ×18, 26.92, +7.1
Sr Sr Sr Mn Sr Sr Co Eu Eu Mn Eu Sr, ×18, 26.93, +7.1
Mn Mn Co Sr Sr Sr Sr Sr Sr Eu Eu Eu, P3m1, ×3, 26.92, +6.7
Mn Mn Co Sr Eu Sr Sr Sr Eu Sr Eu Sr, ×18, 26.93, +7.1
Eu Sr Sr Sr Co Mn Sr Sr Eu Eu Mn Sr, ×18, 26.81, +15.7
Eu Eu Eu Sr Sr Sr Sr Mn Sr Sr Co Mn, ×18, 26.82, +16.0
Sr Sr Sr Co Eu Eu Mn Sr Sr Mn Eu Sr, ×18, 26.93, +7.1
Sr Sr Sr Sr Eu Sr Eu Sr Mn Eu Mn Co, ×18, 26.81, +15.9
Sr Eu Mn Sr Sr Co Sr Sr Sr Eu Eu Mn, Cm, ×9, 26.80, +15.7
Eu Sr Sr Co Eu Sr Mn Eu Sr Mn Sr Sr, ×18, 26.93, +7.1
Eu Sr Eu Sr Sr Mn Sr Sr Co Eu Sr Mn, ×18, 26.93, +7.1
Mn Co Mn Sr Sr Sr Sr Sr Sr Eu Eu Eu, P3m1, ×3, 26.92, +6.8
Eu Eu Sr Sr Mn Sr Sr Co Sr Sr Mn Eu, ×18, 26.93, +7.0
Sr Sr Eu Eu Mn Eu Mn Co Sr Sr Sr Sr, ×18, 26.80, +15.0
Sr Eu Sr Eu Co Sr Sr Mn Sr Eu Mn Sr, ×18, 26.93, +7.1
Eu Sr Eu Sr Mn Sr Sr Mn Sr Sr Co Eu, ×18, 26.92, +7.1
Sr Sr Mn Eu Sr Co Sr Sr Eu Sr Eu Mn, ×18, 26.81, +16.1
Mn Co Mn Sr Eu Sr Eu Sr Sr Sr Eu Sr, ×18, 26.92, +7.1
Sr Sr Eu Sr Mn Sr Mn Co Eu Sr Sr Eu, ×18, 26.81, +15.7
Mn Sr Co Eu Sr Sr Sr Sr Sr Mn Eu Eu, Cm, ×9, 26.83, +16.2
Sr Eu Sr Sr Sr Mn Sr Sr Mn Eu Eu Co, Cm, ×9, 26.93, +6.9
Mn Co Sr Sr Eu Eu Eu Sr Mn Sr Sr Sr, ×18, 26.82, +16.0
Sr Sr Sr Eu Sr Mn Eu Sr Mn Eu Sr Co, ×18, 26.92, +7.4
Mn Co Mn Eu Sr Eu Sr Sr Eu Sr Sr Sr, ×18, 26.92, +7.0
Sr Eu Sr Sr Co Sr Eu Mn Eu Sr Mn Sr, Cm, ×9, 26.93, +6.7
Sr Sr Mn Co Eu Sr Sr Eu Eu Mn Sr Sr, ×18, 26.82, +16.0
Sr Eu Sr Sr Co Sr Sr Mn Sr Eu Mn Eu, Cm, ×9, 26.93, +6.9
Mn Sr Sr Sr Sr Eu Mn Eu Sr Co Sr Eu, ×18, 26.82, +15.7
Sr Sr Eu Sr Eu Co Sr Sr Mn Sr Eu Mn, ×18, 26.93, +7.1
Sr Eu Eu Mn Eu Sr Co Sr Sr Mn Sr Sr, ×18, 26.93, +7.1
Sr Sr Sr Eu Sr Mn Eu Eu Mn Sr Sr Co, ×18, 26.93, +7.1
Sr Sr Eu Eu Sr Co Eu Sr Mn Sr Sr Mn, ×18, 26.92, +7.1
Sr Sr Sr Eu Sr Co Sr Eu Mn Sr Eu Mn, ×18, 26.92, +7.1
Co Mn Mn Sr Sr Sr Eu Sr Eu Sr Eu Sr, Cm, ×9, 26.92, +6.9
Eu Eu Sr Eu Mn Sr Sr Mn Sr Sr Co Sr, ×18, 26.93, +7.1
Sr Sr Eu Sr Co Sr Eu Mn Eu Sr Mn Sr, Cm, ×9, 26.93, +6.9
Sr Sr Sr Sr Sr Mn Eu Eu Mn Eu Sr Co, ×18, 26.93, +7.1

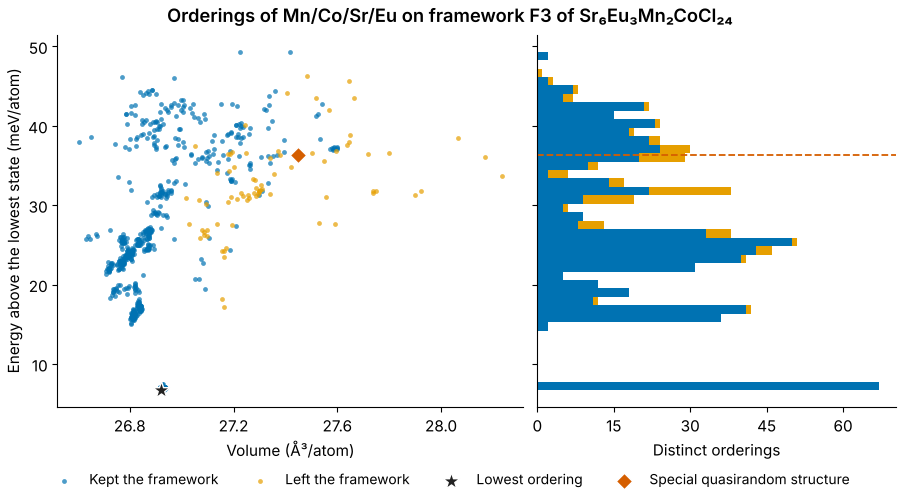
A sample of 705 orderings of Mn/Co/Sr/Eu in the 36-atom cell of framework F3, weighted towards low energies, lies from +6.7 to +49.3 meV/atom once relaxed. The special quasirandom structure lies at +36.4. In 78 the atoms left the framework.
